# Inelastic neutron scattering: Ba4Ti3Si3, polymorph S3

Ba4Ti3Si3 is treated as an alloy, with no charges.

The phonons here are calculated in the learned interatomic potential that was used for the structure search.

A neutron that creates a phonon loses that phonon's energy, so the scattering at each momentum transfer Q maps the spectrum. For one mode of angular frequency ω and eigenvector e, the strength is |Σ b·exp(−Q·U·Q/2)·(Q·e)/√m|²·(n + 1)·ħ/(2ω). Σ runs over the primitive cell's N atoms, b is the natural element's coherent scattering length in pymatgen's table, U the atom's mean square displacement, m its mass and n the mode's occupation. The dynamical matrix is taken at Q with the atoms' positions in its phases, so e already holds the phase factor through which the atoms interfere. S(Q, E) is the sum of the strengths in an energy bin, averaged over the directions of Q, and divided by N and by the bin's width. Modes under 0.1 THz are left out.

## Polymorph S3

The phonons are the learned potential's, from a supercell of 1320 atoms. In each of 40 shells of Q, 0.25 1/Å thick, 100 vectors were drawn at random. The table gives S(Q, E) in thousandths of fm² per meV and atom, averaged over ranges of Q in 1/Å. Empty rows are skipped. Below the optical modes the scattering comes from few of the vectors, and is the least sure. Warming fills the low modes, but its thermal factor also weakens every one-phonon line, so the warm spectrum can lie under the cold one at high energies.

| Energy (meV) | 20 K, Q 0 to 2 | 20 K, Q 2 to 4 | 20 K, Q 4 to 6 | 20 K, Q 6 to 8 | 20 K, Q 8 to 10 | 300 K, Q 2 to 10 |
| --- | --- | --- | --- | --- | --- | --- |
| 0.0 to 1.1 | 6.5 | 16.9 | 35.6 | 69.7 | 143.9 | 216.8 |
| 1.1 to 2.2 | 4.6 | 16.7 | 67.1 | 112.5 | 191.1 | 285.1 |
| 2.2 to 3.2 | 3.5 | 16.2 | 47.2 | 86.5 | 158.6 | 211.2 |
| 3.2 to 4.3 | 2.8 | 17.2 | 52.7 | 100.3 | 161.9 | 168.5 |
| 4.3 to 5.4 | 4.9 | 30.2 | 84.9 | 148.8 | 229.5 | 193.4 |
| 5.4 to 6.5 | 1.9 | 10.6 | 37.2 | 67.1 | 105.4 | 100.9 |
| 6.5 to 7.5 | 4.2 | 23.4 | 58.4 | 110.3 | 168.7 | 160.3 |
| 7.5 to 8.6 | 6.4 | 40.6 | 106.0 | 190.8 | 297.7 | 267.1 |
| 8.6 to 9.7 | 5.0 | 35.3 | 87.7 | 167.8 | 265.4 | 219.0 |
| 9.7 to 10.8 | 3.0 | 24.9 | 67.2 | 126.3 | 178.6 | 150.0 |
| 10.8 to 11.8 | 0.0 | 0.0 | 0.0 | 0.0 | 0.0 | 0.0 |
| 11.8 to 12.9 | 0.8 | 3.2 | 6.4 | 11.8 | 19.5 | 14.0 |
| 12.9 to 14.0 | 2.3 | 10.4 | 26.6 | 58.7 | 68.7 | 57.5 |
| 14.0 to 15.1 | 5.3 | 23.2 | 54.1 | 115.9 | 158.6 | 112.4 |
| 15.1 to 16.1 | 3.3 | 13.9 | 34.9 | 82.4 | 100.0 | 70.0 |
| 16.1 to 17.2 | 1.2 | 3.9 | 11.2 | 19.3 | 26.0 | 19.9 |
| 17.2 to 18.3 | 1.1 | 4.1 | 14.8 | 21.7 | 35.5 | 23.4 |
| 18.3 to 19.4 | 2.4 | 6.9 | 19.7 | 33.6 | 54.3 | 33.4 |
| 19.4 to 20.4 | 1.4 | 2.9 | 7.3 | 13.6 | 18.1 | 11.9 |
| 20.4 to 21.5 | 1.1 | 2.3 | 6.3 | 8.6 | 18.7 | 9.7 |
| 21.5 to 22.6 | 3.9 | 16.8 | 49.0 | 87.3 | 155.4 | 80.5 |
| 22.6 to 23.7 | 0.9 | 6.2 | 18.9 | 35.8 | 49.4 | 27.4 |
| 30.1 to 31.2 | 0.5 | 3.7 | 10.9 | 19.6 | 33.3 | 12.0 |
| 31.2 to 32.3 | 0.3 | 2.6 | 7.6 | 12.4 | 20.3 | 7.9 |
| 32.3 to 33.4 | 0.2 | 2.1 | 5.4 | 9.1 | 14.3 | 5.9 |
| 33.4 to 34.4 | 0.2 | 3.2 | 6.4 | 12.7 | 16.2 | 7.5 |
| 34.4 to 35.5 | 0.2 | 2.9 | 7.4 | 14.3 | 21.3 | 8.8 |
| 35.5 to 36.6 | 0.5 | 4.8 | 11.4 | 17.9 | 27.0 | 12.2 |
| 36.6 to 37.7 | 0.7 | 7.6 | 16.6 | 35.3 | 50.5 | 19.0 |
| 37.7 to 38.7 | 0.5 | 8.2 | 19.4 | 33.8 | 46.8 | 20.8 |
| 38.7 to 39.8 | 1.2 | 17.0 | 40.6 | 73.5 | 103.0 | 45.6 |
| 39.8 to 40.9 | 1.4 | 16.2 | 39.4 | 63.5 | 100.3 | 42.5 |
| 40.9 to 42.0 | 0.5 | 6.7 | 20.6 | 27.7 | 43.4 | 19.2 |

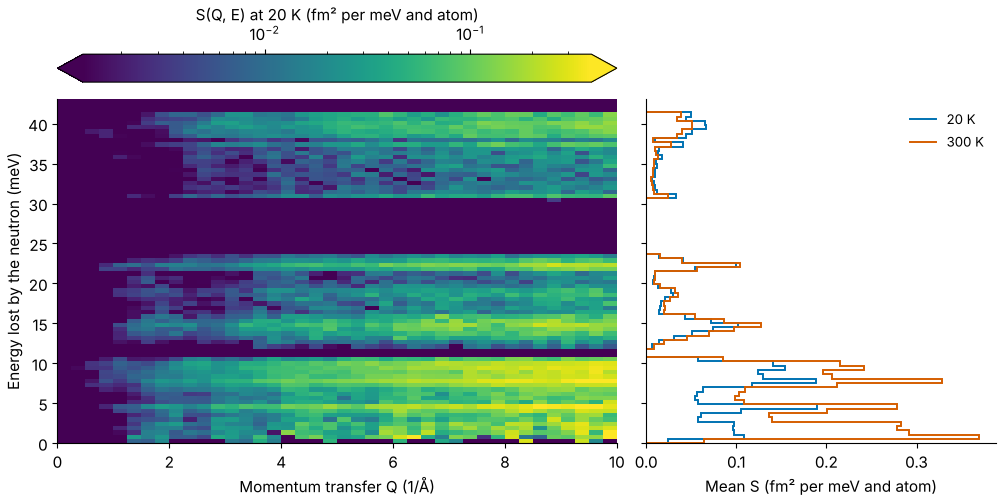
The coherent one-phonon scattering by a powder of S3 at 20 K (left, on a logarithmic scale), and its mean over Q from 2 to 10 1/Å at two temperatures (right). The speckle comes from sampling 100 vectors in each shell of Q.

These are the peaks of the mean spectrum at 20 K. A peak is a bin, 0.54 meV wide, that stands over three combined standard errors above the dip between it and any higher one. The search starts after the first bin that lies wholly above 0.1 THz, and at most the ten highest are listed.

| Energy (meV) | THz | S (fm² per meV and atom) | Standard error of S over ten batches of directions |
| --- | --- | --- | --- |
| 4.6 | 1.11 | 0.1896 | ±0.0057 |
| 7.8 | 1.89 | 0.1884 | ±0.0043 |
| 9.4 | 2.28 | 0.1540 | ±0.0026 |
| 14.8 | 3.58 | 0.1015 | ±0.0059 |
| 18.6 | 4.49 | 0.0300 | ±0.0024 |
| 22.3 | 5.40 | 0.1000 | ±0.0020 |
| 30.9 | 7.48 | 0.0336 | ±0.0033 |
| 37.4 | 9.04 | 0.0411 | ±0.0014 |
| 39.5 | 9.56 | 0.0658 | ±0.0024 |

## Limits

The bars cover the sampling alone. Incoherent scattering, absorption, scattering by several phonons and the modes' widths are left out, as is which Q and E an instrument can reach. For these phonons DFT's structure of S3 was relaxed afresh in the learned potential, which changed it by −5.3% in volume and up to 0.21 Å in an atom's place. The phonons are those of the result, which can differ from the search's structure too. With the force constants interpolated between the supercell's own wave vectors, S3 has imaginary modes down to 0.53i THz, which are left out of any sum that meets them. At q = (1/2, 0, 0) in the conventional cell's reciprocal axes, interpolation gives 0.53i THz, and a supercell that holds that wave vector gives 0.52i THz. So the structure may distort when cold, and values that hang on the lowest modes are unsure.
